# The melt: density, structure, diffusion and viscosity: Yb8Sm4Eu15, polymorph F3

Yb8Sm4Eu15 is treated as an alloy, with no charges.

Classical molecular dynamics of the melt in a learned interatomic potential, with diffusion from mean squared displacements and viscosity from the Green–Kubo relation. A melt has no memory of a polymorph, so this holds for the composition. The box holds 216 atoms for 82 ps, so the melt cannot part into two liquids or lose a gas as a real one might, and diffusion in so small a box is somewhat too slow. The nuclei are classical, and the potential has no explicit electrons.

A box of 216 atoms was melted at 1672 K and drawn out into a cube. Copies were run at 1.05, 1.2 and 1.35 times 1190 K, from which a slab of polymorph F3 showed signs of melting beside its melt in the runs on the crystal. The melting point may lie well below that. Each settled for 12 ps and was measured for 20 ps at zero pressure, and then ran for 50 ps at its mean volume with a weak thermostat. The time step was 3 fs.

A run is left out if it swelled to over 2.5 times the volume of the crystal at rest, as when something boils off, or if its volume drifted steadily by over 6% from the first three tenths of the measured stretch to the last three. So is any run hotter than one that swelled.

| T (K) | Volume over the crystal's | Drift (%) | Kept |
| --- | --- | --- | --- |
| 1250 | 1.13 ± 0.01 | -1.3 | yes |
| 1430 | 1.15 ± 0.01 | 0.8 | yes |
| 1610 | 1.18 ± 0.02 | 0.9 | yes |

## Density and heat capacity

The enthalpy is measured from the crystal at rest, whose volume is 40.86 Å³ per atom. Errors are from five blocks, and are doubled, since a melt's blocks are correlated. The density is 1.66054 × 157.975/V, where 157.975 is the mean atomic mass.

| T set (K) | T found (K) | Enthalpy (meV/atom) | V (Å³/atom) | Density (g/cm³) |
| --- | --- | --- | --- | --- |
| 1250 | 1237 | 433.7 ± 8.9 | 46.06 ± 0.26 | 5.696 ± 0.032 |
| 1430 | 1421 | 499.3 ± 5.5 | 47.00 ± 0.32 | 5.581 ± 0.038 |
| 1610 | 1660 | 578.2 ± 13.3 | 48.35 ± 0.66 | 5.425 ± 0.074 |

A melt that is still settling, or boiling, shows a drift. These are successive tenths of each measured stretch, as the enthalpy and V.

| Tenth | 1250 K | 1430 K | 1610 K |
| --- | --- | --- | --- |
| 1 | 444.7, 46.49 | 509.3, 46.63 | 565.8, 48.39 |
| 2 | 430.0, 46.07 | 500.9, 46.81 | 568.0, 49.56 |
| 3 | 447.1, 46.38 | 501.9, 46.91 | 555.6, 47.70 |
| 4 | 443.7, 46.28 | 509.0, 47.33 | 568.7, 47.08 |
| 5 | 413.5, 46.09 | 492.9, 46.21 | 571.3, 47.95 |
| 6 | 423.4, 46.11 | 507.1, 47.47 | 586.5, 47.64 |
| 7 | 435.0, 46.01 | 492.6, 47.15 | 599.3, 48.30 |
| 8 | 437.4, 45.92 | 494.3, 48.00 | 600.7, 48.79 |
| 9 | 439.1, 45.70 | 496.1, 46.97 | 585.2, 48.85 |
| 10 | 423.2, 45.51 | 489.0, 46.51 | 580.8, 49.28 |

A straight line's slope is Σ (T − T̄) y / Σ (T − T̄)², with the temperatures found, and its error is from the points' errors or their scatter, whichever is larger. With y = ln V the expansion is 10.38/89969 = 115 ± 36 × 10⁻⁶/K, and with y the enthalpy the heat capacity is 30683/89969 = 0.3410 meV/K per atom, or 3.96 ± 0.44 k.

## Structure

g(r) is the density of one element's atoms at a distance r from another's, over their mean density. It was gathered in steps of 0.05 Å, and is printed in steps of 0.1 Å from the first that isn't empty.

At 1250 K:

| r (Å) | Eu–Eu | Eu–Yb | Eu–Sm | Yb–Yb | Yb–Sm | Sm–Sm |
| --- | --- | --- | --- | --- | --- | --- |
| 2.65 | 0 | 0 | 0 | 0 | 0 | 0.02 |
| 2.75 | 0 | 0 | 0.01 | 0 | 0.01 | 0.08 |
| 2.85 | 0.01 | 0.01 | 0.02 | 0.02 | 0.02 | 0.30 |
| 2.95 | 0.03 | 0.04 | 0.07 | 0.06 | 0.07 | 0.51 |
| 3.05 | 0.10 | 0.12 | 0.17 | 0.22 | 0.20 | 0.77 |
| 3.15 | 0.22 | 0.29 | 0.37 | 0.49 | 0.47 | 1.43 |
| 3.25 | 0.47 | 0.60 | 0.68 | 0.87 | 0.91 | 1.77 |
| 3.35 | 0.82 | 1.05 | 1.08 | 1.44 | 1.37 | 2.22 |
| 3.45 | 1.28 | 1.53 | 1.46 | 2.09 | 1.76 | 2.92 |
| 3.55 | 1.69 | 2.00 | 1.95 | 2.44 | 2.27 | 3.10 |
| 3.65 | 2.07 | 2.33 | 2.28 | 2.65 | 2.47 | 3.24 |
| 3.75 | 2.29 | 2.48 | 2.33 | 2.61 | 2.41 | 3.27 |
| 3.85 | 2.49 | 2.46 | 2.37 | 2.40 | 2.29 | 2.85 |
| 3.95 | 2.40 | 2.33 | 2.22 | 2.16 | 2.15 | 2.50 |
| 4.05 | 2.25 | 2.13 | 2.02 | 1.87 | 1.85 | 2.45 |
| 4.15 | 2.06 | 1.85 | 1.75 | 1.76 | 1.58 | 1.97 |
| 4.25 | 1.75 | 1.61 | 1.58 | 1.33 | 1.26 | 1.52 |
| 4.35 | 1.47 | 1.40 | 1.38 | 1.23 | 1.11 | 1.24 |
| 4.45 | 1.31 | 1.18 | 1.18 | 1.02 | 0.96 | 1.06 |
| 4.55 | 1.11 | 1.01 | 1.05 | 0.86 | 0.79 | 0.88 |
| 4.65 | 0.96 | 0.87 | 0.83 | 0.74 | 0.70 | 0.81 |
| 4.75 | 0.82 | 0.75 | 0.71 | 0.64 | 0.59 | 0.66 |
| 4.85 | 0.73 | 0.68 | 0.68 | 0.61 | 0.65 | 0.59 |
| 4.95 | 0.64 | 0.64 | 0.61 | 0.60 | 0.56 | 0.67 |
| 5.05 | 0.58 | 0.60 | 0.60 | 0.54 | 0.53 | 0.56 |
| 5.15 | 0.56 | 0.57 | 0.59 | 0.56 | 0.52 | 0.56 |
| 5.25 | 0.54 | 0.53 | 0.50 | 0.49 | 0.48 | 0.49 |
| 5.35 | 0.53 | 0.54 | 0.51 | 0.55 | 0.54 | 0.59 |
| 5.45 | 0.54 | 0.55 | 0.55 | 0.57 | 0.55 | 0.52 |
| 5.55 | 0.56 | 0.57 | 0.60 | 0.60 | 0.60 | 0.68 |
| 5.65 | 0.55 | 0.62 | 0.64 | 0.65 | 0.62 | 0.66 |
| 5.75 | 0.61 | 0.63 | 0.66 | 0.67 | 0.68 | 0.75 |
| 5.85 | 0.67 | 0.73 | 0.68 | 0.73 | 0.73 | 0.78 |
| 5.95 | 0.70 | 0.77 | 0.77 | 0.81 | 0.80 | 0.90 |

At 1430 K:

| r (Å) | Eu–Eu | Eu–Yb | Eu–Sm | Yb–Yb | Yb–Sm | Sm–Sm |
| --- | --- | --- | --- | --- | --- | --- |
| 2.55 | 0 | 0 | 0 | 0 | 0 | 0.02 |
| 2.65 | 0 | 0 | 0 | 0 | 0 | 0 |
| 2.75 | 0 | 0 | 0 | 0 | 0.01 | 0.10 |
| 2.85 | 0.01 | 0.01 | 0.03 | 0.03 | 0.05 | 0.52 |
| 2.95 | 0.04 | 0.05 | 0.08 | 0.09 | 0.13 | 0.77 |
| 3.05 | 0.12 | 0.13 | 0.19 | 0.25 | 0.30 | 1.36 |
| 3.15 | 0.27 | 0.35 | 0.39 | 0.47 | 0.54 | 1.94 |
| 3.25 | 0.52 | 0.67 | 0.75 | 1.00 | 0.95 | 2.37 |
| 3.35 | 0.87 | 1.01 | 0.99 | 1.42 | 1.38 | 3.24 |
| 3.45 | 1.29 | 1.51 | 1.37 | 1.86 | 2.05 | 3.31 |
| 3.55 | 1.75 | 1.91 | 1.62 | 2.17 | 2.27 | 3.95 |
| 3.65 | 2.06 | 2.19 | 1.88 | 2.47 | 2.38 | 4.00 |
| 3.75 | 2.25 | 2.35 | 1.95 | 2.46 | 2.60 | 3.50 |
| 3.85 | 2.42 | 2.36 | 2.00 | 2.18 | 2.37 | 3.68 |
| 3.95 | 2.30 | 2.26 | 1.94 | 2.04 | 2.20 | 3.05 |
| 4.05 | 2.24 | 2.07 | 1.70 | 1.82 | 2.16 | 2.70 |
| 4.15 | 2.04 | 1.84 | 1.56 | 1.54 | 1.78 | 2.14 |
| 4.25 | 1.76 | 1.62 | 1.36 | 1.29 | 1.47 | 1.86 |
| 4.35 | 1.61 | 1.40 | 1.26 | 1.22 | 1.23 | 1.58 |
| 4.45 | 1.36 | 1.23 | 1.05 | 1.03 | 1.09 | 1.26 |
| 4.55 | 1.15 | 1.03 | 0.90 | 0.85 | 1.00 | 1.22 |
| 4.65 | 1.00 | 0.93 | 0.83 | 0.84 | 0.86 | 1.05 |
| 4.75 | 0.87 | 0.82 | 0.68 | 0.66 | 0.84 | 0.79 |
| 4.85 | 0.80 | 0.75 | 0.61 | 0.64 | 0.74 | 0.74 |
| 4.95 | 0.71 | 0.67 | 0.60 | 0.56 | 0.67 | 0.70 |
| 5.05 | 0.67 | 0.60 | 0.58 | 0.56 | 0.61 | 0.78 |
| 5.15 | 0.61 | 0.61 | 0.55 | 0.55 | 0.60 | 0.72 |
| 5.25 | 0.58 | 0.57 | 0.50 | 0.56 | 0.60 | 0.73 |
| 5.35 | 0.56 | 0.59 | 0.50 | 0.54 | 0.62 | 0.68 |
| 5.45 | 0.60 | 0.59 | 0.52 | 0.57 | 0.65 | 0.74 |
| 5.55 | 0.58 | 0.60 | 0.57 | 0.58 | 0.67 | 0.78 |
| 5.65 | 0.61 | 0.64 | 0.58 | 0.53 | 0.69 | 0.80 |
| 5.75 | 0.64 | 0.64 | 0.61 | 0.63 | 0.74 | 0.95 |
| 5.85 | 0.68 | 0.70 | 0.68 | 0.68 | 0.86 | 0.96 |
| 5.95 | 0.72 | 0.76 | 0.74 | 0.75 | 0.85 | 0.98 |

At 1610 K:

| r (Å) | Eu–Eu | Eu–Yb | Eu–Sm | Yb–Yb | Yb–Sm | Sm–Sm |
| --- | --- | --- | --- | --- | --- | --- |
| 2.55 | 0 | 0 | 0 | 0.01 | 0 | 0 |
| 2.65 | 0 | 0 | 0 | 0 | 0 | 0 |
| 2.75 | 0.01 | 0 | 0.02 | 0 | 0 | 0.08 |
| 2.85 | 0.02 | 0.02 | 0.05 | 0.02 | 0.05 | 0.27 |
| 2.95 | 0.07 | 0.08 | 0.14 | 0.12 | 0.17 | 0.47 |
| 3.05 | 0.16 | 0.18 | 0.27 | 0.33 | 0.33 | 0.82 |
| 3.15 | 0.32 | 0.37 | 0.46 | 0.50 | 0.62 | 1.07 |
| 3.25 | 0.58 | 0.74 | 0.73 | 0.99 | 1.09 | 1.57 |
| 3.35 | 0.91 | 1.08 | 1.15 | 1.47 | 1.63 | 1.84 |
| 3.45 | 1.22 | 1.44 | 1.41 | 1.77 | 1.84 | 2.16 |
| 3.55 | 1.64 | 1.82 | 1.73 | 2.07 | 2.26 | 2.31 |
| 3.65 | 1.94 | 2.14 | 1.93 | 2.12 | 2.41 | 2.65 |
| 3.75 | 2.16 | 2.23 | 2.07 | 2.17 | 2.54 | 2.79 |
| 3.85 | 2.27 | 2.25 | 2.09 | 2.11 | 2.44 | 2.33 |
| 3.95 | 2.18 | 2.17 | 1.91 | 1.92 | 2.39 | 2.38 |
| 4.05 | 2.07 | 1.98 | 1.87 | 1.75 | 2.15 | 2.25 |
| 4.15 | 1.92 | 1.83 | 1.67 | 1.49 | 1.77 | 1.73 |
| 4.25 | 1.73 | 1.60 | 1.49 | 1.35 | 1.58 | 1.45 |
| 4.35 | 1.59 | 1.43 | 1.30 | 1.24 | 1.28 | 1.25 |
| 4.45 | 1.38 | 1.23 | 1.16 | 0.98 | 1.22 | 1.18 |
| 4.55 | 1.19 | 1.08 | 1.02 | 0.96 | 1.05 | 0.96 |
| 4.65 | 1.02 | 0.98 | 0.92 | 0.88 | 0.93 | 0.86 |
| 4.75 | 0.93 | 0.90 | 0.82 | 0.79 | 0.82 | 0.88 |
| 4.85 | 0.82 | 0.78 | 0.74 | 0.64 | 0.77 | 0.69 |
| 4.95 | 0.74 | 0.72 | 0.67 | 0.60 | 0.67 | 0.63 |
| 5.05 | 0.68 | 0.70 | 0.67 | 0.54 | 0.66 | 0.57 |
| 5.15 | 0.64 | 0.64 | 0.64 | 0.54 | 0.62 | 0.65 |
| 5.25 | 0.62 | 0.61 | 0.57 | 0.58 | 0.65 | 0.65 |
| 5.35 | 0.63 | 0.62 | 0.59 | 0.53 | 0.66 | 0.61 |
| 5.45 | 0.58 | 0.61 | 0.58 | 0.58 | 0.64 | 0.66 |
| 5.55 | 0.63 | 0.64 | 0.61 | 0.64 | 0.67 | 0.60 |
| 5.65 | 0.61 | 0.63 | 0.65 | 0.61 | 0.68 | 0.58 |
| 5.75 | 0.64 | 0.69 | 0.66 | 0.67 | 0.66 | 0.69 |
| 5.85 | 0.69 | 0.73 | 0.69 | 0.71 | 0.83 | 0.78 |
| 5.95 | 0.72 | 0.78 | 0.74 | 0.76 | 0.84 | 0.78 |

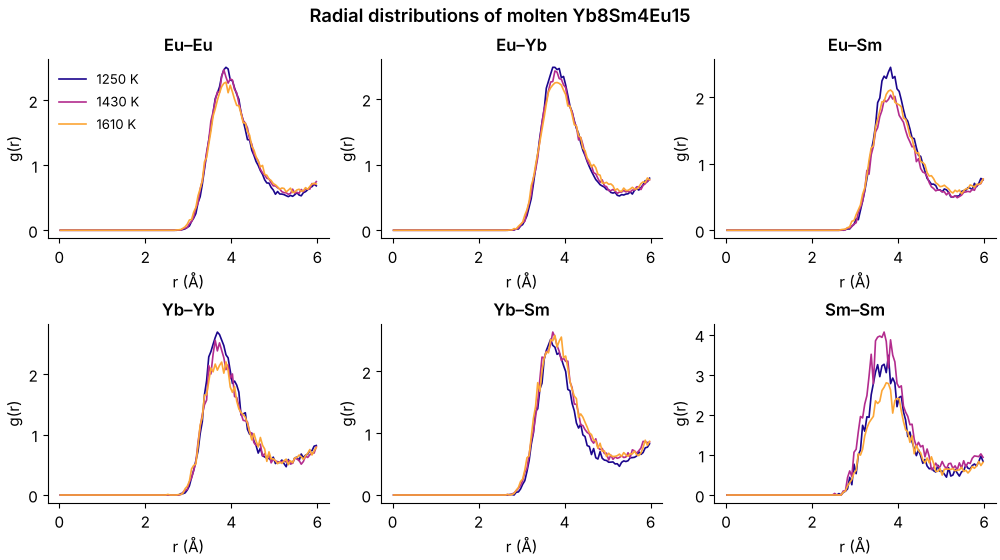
The radial distribution of each pair of elements in molten Yb8Sm4Eu15, at 1250, 1430 and 1610 K.

The number of neighbours is the integral of 4πr²ρ g(r) out to the minimum after the first peak, on the finer steps. A peak under 0.8 doesn't count, and a pair is left out unless g(r), smoothed, then falls to under 1 and under 0.6 of the peak within the range gathered.

| T (K) | Pair | Peak (Å) | Height | Minimum (Å) | Of the second round the first | Of the first round the second |
| --- | --- | --- | --- | --- | --- | --- |
| 1250 | Eu–Eu | 3.88 | 2.5 | 5.35 | 7.47 | 7.47 |
| 1430 | Eu–Eu | 3.83 | 2.5 | 5.30 | 7.42 | 7.42 |
| 1610 | Eu–Eu | 3.88 | 2.3 | 5.50 | 7.63 | 7.63 |
| 1250 | Eu–Yb | 3.73 | 2.5 | 5.35 | 3.97 | 7.45 |
| 1430 | Eu–Yb | 3.78 | 2.4 | 5.30 | 3.85 | 7.21 |
| 1610 | Eu–Yb | 3.83 | 2.3 | 5.30 | 3.77 | 7.07 |
| 1250 | Eu–Sm | 3.83 | 2.4 | 5.35 | 1.94 | 7.28 |
| 1430 | Eu–Sm | 3.83 | 2.0 | 5.40 | 1.73 | 6.50 |
| 1610 | Eu–Sm | 3.83 | 2.1 | 5.50 | 1.90 | 7.14 |
| 1250 | Yb–Yb | 3.68 | 2.7 | 5.30 | 3.86 | 3.86 |
| 1430 | Yb–Yb | 3.62 | 2.6 | 5.40 | 3.79 | 3.79 |
| 1610 | Yb–Yb | 3.88 | 2.2 | 5.15 | 3.33 | 3.33 |
| 1250 | Yb–Sm | 3.68 | 2.5 | 5.25 | 1.80 | 3.60 |
| 1430 | Yb–Sm | 3.73 | 2.6 | 5.15 | 1.90 | 3.80 |
| 1610 | Yb–Sm | 3.78 | 2.6 | 5.20 | 1.94 | 3.88 |
| 1250 | Sm–Sm | 3.78 | 3.5 | 5.15 | 2.28 | 2.28 |
| 1430 | Sm–Sm | 3.68 | 4.1 | 5.40 | 2.96 | 2.96 |
| 1610 | Sm–Sm | 3.73 | 2.8 | 5.05 | 1.92 | 1.92 |

## Diffusion

The mean squared displacement of Eu, in Å²:

| Time (ps) | 1250 K | 1430 K | 1610 K |
| --- | --- | --- | --- |
| 0.1 | 0.18 | 0.20 | 0.23 |
| 0.2 | 0.56 | 0.64 | 0.74 |
| 0.3 | 0.89 | 1.03 | 1.21 |
| 0.4 | 1.11 | 1.31 | 1.58 |
| 0.7 | 1.68 | 2.04 | 2.54 |
| 1.2 | 2.54 | 3.19 | 4.12 |
| 1.9 | 3.69 | 4.73 | 6.35 |
| 3.1 | 5.60 | 7.42 | 10.10 |
| 5.0 | 8.71 | 11.70 | 15.85 |
| 7.5 | 12.71 | 17.66 | 23.92 |
| 10.0 | 16.79 | 23.35 | 32.12 |
| 12.5 | 20.71 | 29.04 | 40.34 |
| 15.0 | 24.77 | 35.48 | 48.44 |
| 17.5 | 28.72 | 41.96 | 57.28 |
| 20.0 | 32.34 | 48.22 | 66.14 |

The mean squared displacement of Yb, in Å²:

| Time (ps) | 1250 K | 1430 K | 1610 K |
| --- | --- | --- | --- |
| 0.1 | 0.16 | 0.18 | 0.20 |
| 0.2 | 0.51 | 0.58 | 0.66 |
| 0.3 | 0.84 | 0.97 | 1.12 |
| 0.4 | 1.08 | 1.27 | 1.49 |
| 0.7 | 1.67 | 2.02 | 2.44 |
| 1.2 | 2.52 | 3.15 | 3.96 |
| 1.9 | 3.71 | 4.74 | 6.11 |
| 3.1 | 5.71 | 7.42 | 9.79 |
| 5.0 | 8.81 | 11.62 | 15.50 |
| 7.5 | 12.81 | 17.30 | 23.50 |
| 10.0 | 16.39 | 23.05 | 31.09 |
| 12.5 | 20.10 | 28.45 | 38.92 |
| 15.0 | 24.05 | 34.18 | 47.01 |
| 17.5 | 27.75 | 39.47 | 55.08 |
| 20.0 | 31.93 | 45.17 | 63.41 |

The mean squared displacement of Sm, in Å²:

| Time (ps) | 1250 K | 1430 K | 1610 K |
| --- | --- | --- | --- |
| 0.1 | 0.18 | 0.21 | 0.23 |
| 0.2 | 0.56 | 0.65 | 0.73 |
| 0.3 | 0.88 | 1.02 | 1.19 |
| 0.4 | 1.10 | 1.29 | 1.53 |
| 0.7 | 1.67 | 2.00 | 2.43 |
| 1.2 | 2.52 | 3.12 | 3.91 |
| 1.9 | 3.61 | 4.64 | 6.02 |
| 3.1 | 5.42 | 7.22 | 9.70 |
| 5.0 | 8.39 | 11.53 | 15.40 |
| 7.5 | 12.47 | 17.34 | 23.46 |
| 10.0 | 16.30 | 22.54 | 30.76 |
| 12.5 | 19.83 | 27.95 | 38.54 |
| 15.0 | 23.40 | 32.27 | 45.13 |
| 17.5 | 26.28 | 37.33 | 51.74 |
| 20.0 | 29.53 | 41.74 | 57.57 |

D is a sixth of the slope between a tenth and four tenths of the run, with an error from resampling the atoms. The table has it in 10⁻⁵ cm²/s, which is a tenth of an Å²/ps.

| Element | 1250 K | 1430 K | 1610 K |
| --- | --- | --- | --- |
| Eu | 2.63 ± 0.12 | 4.04 ± 0.20 | 5.55 ± 0.31 |
| Yb | 2.54 ± 0.20 | 3.71 ± 0.24 | 5.29 ± 0.32 |
| Sm | 2.33 ± 0.24 | 3.33 ± 0.30 | 4.69 ± 0.52 |

## Viscosity

The viscosity is V/kT times the integral of a shear stress's correlation with itself. Five independent shear stresses were followed, each in two halves of the run, and the error is the standard error of those ten. The table has the integral in mPa s against its upper limit.

| Limit (ps) | 1250 K | 1430 K | 1610 K |
| --- | --- | --- | --- |
| 0.2 | 1.40 ± 0.10 | 1.30 ± 0.08 | 1.25 ± 0.06 |
| 0.4 | 1.98 ± 0.17 | 1.82 ± 0.12 | 1.64 ± 0.11 |
| 0.6 | 2.39 ± 0.24 | 2.06 ± 0.13 | 1.73 ± 0.14 |
| 0.8 | 2.62 ± 0.29 | 2.18 ± 0.17 | 1.72 ± 0.17 |
| 1.0 | 2.75 ± 0.35 | 2.35 ± 0.24 | 1.71 ± 0.17 |
| 1.2 | 2.83 ± 0.40 | 2.51 ± 0.29 | 1.65 ± 0.17 |
| 1.4 | 2.92 ± 0.45 | 2.63 ± 0.33 | 1.57 ± 0.18 |
| 1.6 | 3.02 ± 0.52 | 2.69 ± 0.37 | 1.51 ± 0.20 |
| 1.8 | 3.09 ± 0.58 | 2.69 ± 0.40 | 1.48 ± 0.22 |
| 2.0 | 3.11 ± 0.64 | 2.63 ± 0.44 | 1.48 ± 0.25 |
| 2.2 | 3.05 ± 0.67 | 2.62 ± 0.49 | 1.48 ± 0.27 |
| 2.4 | 2.98 ± 0.70 | 2.68 ± 0.56 | 1.47 ± 0.27 |
| 2.6 | 2.93 ± 0.73 | 2.77 ± 0.62 | 1.41 ± 0.28 |
| 2.8 | 2.94 ± 0.77 | 2.84 ± 0.67 | 1.36 ± 0.29 |
| 3.0 | 3.00 ± 0.81 | 2.88 ± 0.69 | 1.31 ± 0.32 |
| 3.2 | 3.10 ± 0.85 | 2.89 ± 0.71 | 1.29 ± 0.35 |
| 3.4 | 3.23 ± 0.88 | 2.91 ± 0.73 | 1.26 ± 0.37 |
| 3.6 | 3.33 ± 0.91 | 2.94 ± 0.76 | 1.18 ± 0.38 |
| 3.8 | 3.36 ± 0.96 | 2.97 ± 0.81 | 1.17 ± 0.39 |
| 4.0 | 3.34 ± 1.02 | 2.89 ± 0.85 | 1.18 ± 0.39 |

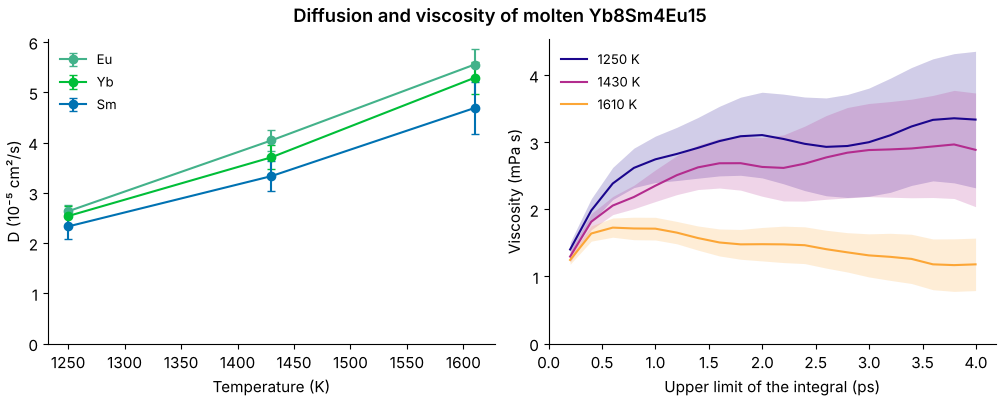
Each element's diffusion coefficient in molten Yb8Sm4Eu15 against temperature (left), and the Green–Kubo integral of its shear stress with its standard error (right). Its noise grows with the limit, so a viscosity is read from the first stretch that rises by under 15%, if there is one, and leaves out any later drift.

Noise grows with the limit, so the value taken is the mean over the first stretch, from 0.6, 1, 1.4 or 2 ps to twice that, in which the integral rises by under 15%. Half that stretch's change is added to its error in quadrature. Failing such a stretch the last is used, and gives only a lower limit if the rise is larger than the error. At 1250 K it is 2.95 ± 0.52 mPa s, from 1 to 2 ps. At 1430 K it is 2.58 ± 0.37 mPa s, from 1 to 2 ps. At 1610 K it is 1.70 ± 0.17 mPa s, from 0.6 to 1.2 ps.
